# Inelastic neutron scattering: K2Ca2Ge3F18, polymorph S55

The nominal charges in K2Ca2Ge3F18 are K +1, Ca +2, Ge +4 and F -1.

The phonons here are calculated in the learned interatomic potential that was used for the structure search.

A neutron that creates a phonon loses that phonon's energy, so the scattering at each momentum transfer Q maps the spectrum. For one mode of angular frequency ω and eigenvector e, the strength is |Σ b·exp(−Q·U·Q/2)·(Q·e)/√m|²·(n + 1)·ħ/(2ω). Σ runs over the primitive cell's N atoms, b is the natural element's coherent scattering length in pymatgen's table, U the atom's mean square displacement, m its mass and n the mode's occupation. The dynamical matrix is taken at Q with the atoms' positions in its phases, so e already holds the phase factor through which the atoms interfere. S(Q, E) is the sum of the strengths in an energy bin, averaged over the directions of Q, and divided by N and by the bin's width. Modes under 0.1 THz are left out.

## Polymorph S55

The phonons are the learned potential's, from a supercell of 3050 atoms. In each of 40 shells of Q, 0.25 1/Å thick, 100 vectors were drawn at random. The table gives S(Q, E) in thousandths of fm² per meV and atom, averaged over ranges of Q in 1/Å. Empty rows are skipped. Below the optical modes the scattering comes from few of the vectors, and is the least sure. Warming fills the low modes, but its thermal factor also weakens every one-phonon line, so the warm spectrum can lie under the cold one at high energies.

| Energy (meV) | 20 K, Q 0 to 2 | 20 K, Q 2 to 4 | 20 K, Q 4 to 6 | 20 K, Q 6 to 8 | 20 K, Q 8 to 10 | 300 K, Q 2 to 10 |
| --- | --- | --- | --- | --- | --- | --- |
| 0.0 to 2.3 | 1.8 | 14.0 | 47.1 | 82.1 | 66.8 | 248.2 |
| 2.3 to 4.7 | 3.8 | 53.7 | 142.7 | 216.3 | 327.4 | 469.0 |
| 4.7 to 7.0 | 5.0 | 64.8 | 167.4 | 256.0 | 375.2 | 364.4 |
| 7.0 to 9.3 | 5.7 | 72.5 | 177.7 | 289.1 | 396.6 | 313.1 |
| 9.3 to 11.7 | 5.1 | 56.0 | 146.5 | 233.3 | 332.8 | 221.8 |
| 11.7 to 14.0 | 3.7 | 41.5 | 104.2 | 168.4 | 231.2 | 138.9 |
| 14.0 to 16.4 | 3.2 | 29.8 | 75.0 | 126.9 | 176.2 | 94.1 |
| 16.4 to 18.7 | 1.7 | 14.9 | 35.2 | 60.8 | 85.7 | 40.5 |
| 18.7 to 21.0 | 0.8 | 6.0 | 15.4 | 25.9 | 38.2 | 15.7 |
| 21.0 to 23.4 | 0.7 | 5.9 | 13.9 | 23.4 | 34.8 | 14.0 |
| 23.4 to 25.7 | 1.7 | 16.0 | 38.4 | 66.7 | 92.6 | 34.4 |
| 25.7 to 28.0 | 2.4 | 24.0 | 60.2 | 102.0 | 137.4 | 46.3 |
| 28.0 to 30.4 | 2.7 | 23.2 | 56.4 | 97.5 | 134.6 | 43.3 |
| 30.4 to 32.7 | 0.8 | 5.6 | 14.0 | 24.7 | 34.6 | 11.2 |
| 32.7 to 35.1 | 0.7 | 4.7 | 11.7 | 21.6 | 30.4 | 9.9 |
| 35.1 to 37.4 | 0.0 | 0.0 | 0.1 | 0.2 | 0.3 | 0.1 |
| 37.4 to 39.7 | 2.0 | 9.1 | 25.2 | 43.1 | 61.2 | 16.4 |
| 39.7 to 42.1 | 4.5 | 19.3 | 50.7 | 93.1 | 123.9 | 32.2 |
| 42.1 to 44.4 | 2.1 | 10.1 | 26.6 | 49.9 | 65.5 | 17.8 |
| 44.4 to 46.7 | 1.3 | 8.7 | 22.8 | 41.1 | 55.3 | 16.2 |
| 46.7 to 49.1 | 1.1 | 7.5 | 19.9 | 36.6 | 51.5 | 14.3 |
| 49.1 to 51.4 | 0.6 | 3.4 | 9.2 | 17.8 | 24.9 | 6.9 |
| 51.4 to 53.8 | 0.7 | 2.7 | 8.1 | 15.3 | 18.8 | 6.3 |
| 58.4 to 60.8 | 0.4 | 6.1 | 14.7 | 25.6 | 36.4 | 11.1 |
| 60.8 to 63.1 | 0.3 | 4.3 | 10.4 | 17.2 | 26.7 | 7.6 |
| 63.1 to 65.4 | 0.4 | 4.9 | 11.8 | 19.8 | 29.5 | 8.4 |
| 65.4 to 67.8 | 0.3 | 2.6 | 6.1 | 10.2 | 16.1 | 4.3 |
| 70.1 to 72.5 | 0.2 | 1.2 | 2.8 | 4.9 | 8.6 | 2.2 |
| 72.5 to 74.8 | 0.6 | 3.3 | 8.2 | 14.4 | 23.1 | 6.3 |
| 74.8 to 77.1 | 0.9 | 4.4 | 10.4 | 18.7 | 28.7 | 8.0 |
| 77.1 to 79.5 | 0.6 | 2.8 | 6.6 | 11.3 | 18.6 | 4.9 |
| 79.5 to 81.8 | 1.7 | 5.6 | 14.0 | 25.8 | 38.5 | 9.9 |
| 81.8 to 84.1 | 1.2 | 4.1 | 10.1 | 19.2 | 29.4 | 7.2 |
| 84.1 to 86.5 | 0.4 | 2.0 | 4.6 | 8.4 | 12.6 | 3.3 |
| 86.5 to 88.8 | 0.4 | 1.7 | 4.0 | 7.7 | 10.5 | 2.7 |
| 88.8 to 91.2 | 0.1 | 0.3 | 0.7 | 1.2 | 1.5 | 0.4 |

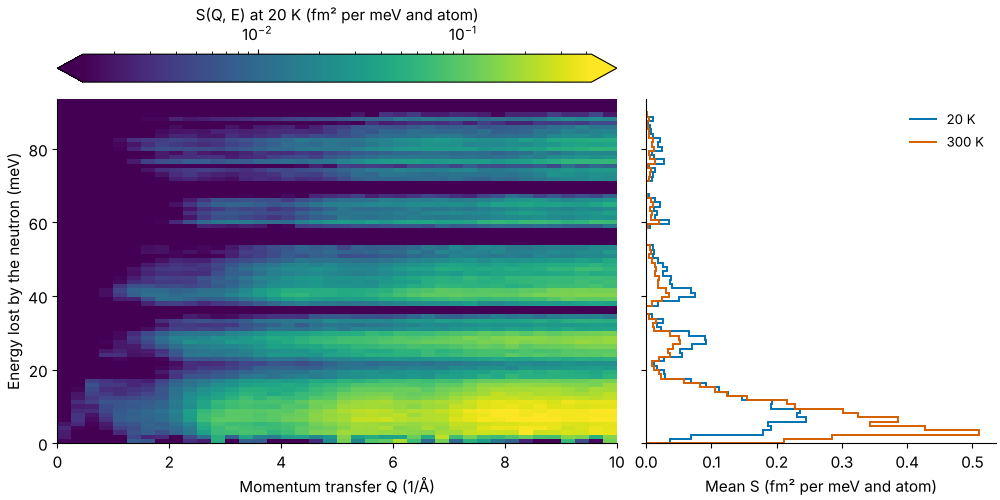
The coherent one-phonon scattering by a powder of S55 at 20 K (left, on a logarithmic scale), and its mean over Q from 2 to 10 1/Å at two temperatures (right). The speckle comes from sampling 100 vectors in each shell of Q.

These are the peaks of the mean spectrum at 20 K. A peak is a bin, 1.17 meV wide, that stands over three combined standard errors above the dip between it and any higher one. The search starts after the first bin that lies wholly above 0.1 THz, and at most the ten highest are listed.

| Energy (meV) | THz | S (fm² per meV and atom) | Standard error of S over ten batches of directions |
| --- | --- | --- | --- |
| 6.4 | 1.55 | 0.2454 | ±0.0033 |
| 27.5 | 6.64 | 0.0919 | ±0.0007 |
| 33.3 | 8.05 | 0.0259 | ±0.0003 |
| 40.3 | 9.75 | 0.0753 | ±0.0005 |
| 47.3 | 11.44 | 0.0317 | ±0.0004 |
| 60.2 | 14.55 | 0.0355 | ±0.0003 |
| 64.9 | 15.68 | 0.0211 | ±0.0002 |
| 76.5 | 18.51 | 0.0269 | ±0.0002 |
| 80.1 | 19.36 | 0.0244 | ±0.0005 |
| 82.4 | 19.92 | 0.0216 | ±0.0002 |

## Limits

As a test, six supercells were drawn from the harmonic phonons' own distribution of displacements, with zero-point motion. This is the rms force that the harmonic constants miss in them, as a share of the whole, at the first of 100, 300 and 600 K where it passes 40%. The test's supercell is smaller than the phonons', and has harmonic constants of its own. A large share need not shift an element's mean frequency much.

| T (K) | All atoms of S55 | F | K | Ca | Ge |
| --- | --- | --- | --- | --- | --- |
| 300 | 39% | 42% | 71% | 43% | 26% |
| 600 | 55% | 57% | 81% | 62% | 36% |

The bars cover the sampling alone. Incoherent scattering, absorption, scattering by several phonons and the modes' widths are left out, as is which Q and E an instrument can reach. In S55 55% of the rms force at 600 K isn't harmonic, so its values at that temperature and above are rough. For K in S55 71% of the rms force isn't harmonic at 300 K, so that element's motion is rough from there. No separate long-range electric term is added to the phonons, so the splitting of longitudinal from transverse optical modes is missing at Γ and rough near it.


Relaxed in the learned potential, S55 has the same structure as S49, with no atom over 0.01 Å from its counterpart. So these
  values are that one structure's, and can't tell those polymorphs apart.